# The melt: density, structure, diffusion and viscosity: Dy5Al2N3F12, polymorph S1

The nominal charges in Dy5Al2N3F12 are Dy +3, Al +3, N -3 and F -1.

Classical molecular dynamics of the melt in a learned interatomic potential, with diffusion from mean squared displacements and viscosity from the Green–Kubo relation. A melt has no memory of a polymorph, so this holds for the composition. The box holds 264 atoms for 82 ps, so the melt cannot part into two liquids or lose a gas as a real one might, and diffusion in so small a box is somewhat too slow. The nuclei are classical, and the potential has no explicit electrons.

A box of 264 atoms was melted at 2440 K and drawn out into a cube. Copies were run at 1.05, 1.2 and 1.35 times 1510 K, a working value that was set from the runs on polymorph S1 and is not a melting point. Each settled for 12 ps and was measured for 20 ps at zero pressure, and then ran for 50 ps at its mean volume with a weak thermostat. The time step was 2 fs.

A run is left out if it swelled to over 2.5 times the volume of the crystal at rest, as when something boils off, or if its volume drifted steadily by over 6% from the first three tenths of the measured stretch to the last three. So is any run hotter than one that swelled.

| T (K) | Volume over the crystal's | Drift (%) | Kept |
| --- | --- | --- | --- |
| 1590 | 1.14 ± 0.01 | -1.0 | yes |
| 1810 | 1.18 ± 0.01 | 0.3 | yes |
| 2040 | 1.19 ± 0.02 | 0.1 | yes |

## Density and heat capacity

The enthalpy is measured from the crystal at rest, whose volume is 13.51 Å³ per atom. Errors are from five blocks, and are doubled, since a melt's blocks are correlated. The density is 1.66054 × 51.657/V, where 51.657 is the mean atomic mass.

| T set (K) | T found (K) | Enthalpy (meV/atom) | V (Å³/atom) | Density (g/cm³) |
| --- | --- | --- | --- | --- |
| 1590 | 1591 | 521.1 ± 7.0 | 15.39 ± 0.11 | 5.573 ± 0.039 |
| 1810 | 1786 | 588.1 ± 14.0 | 15.95 ± 0.13 | 5.378 ± 0.045 |
| 2040 | 2027 | 677.7 ± 13.9 | 16.09 ± 0.25 | 5.331 ± 0.083 |

A melt that is still settling, or boiling, shows a drift. These are successive tenths of each measured stretch, as the enthalpy and V.

| Tenth | 1590 K | 1810 K | 2040 K |
| --- | --- | --- | --- |
| 1 | 525.4, 15.31 | 617.8, 16.10 | 678.3, 16.28 |
| 2 | 521.6, 15.31 | 603.6, 15.77 | 689.9, 16.42 |
| 3 | 538.9, 15.55 | 568.2, 15.76 | 663.2, 16.11 |
| 4 | 525.7, 15.45 | 567.6, 15.68 | 654.9, 16.07 |
| 5 | 516.7, 15.35 | 581.8, 15.94 | 672.6, 15.67 |
| 6 | 519.4, 15.61 | 593.0, 16.19 | 665.3, 15.71 |
| 7 | 526.9, 15.64 | 592.2, 16.27 | 683.9, 15.82 |
| 8 | 514.7, 15.23 | 593.3, 15.94 | 668.8, 16.12 |
| 9 | 495.2, 15.13 | 596.1, 15.99 | 698.7, 16.37 |
| 10 | 526.4, 15.32 | 567.0, 15.85 | 701.4, 16.35 |

A straight line's slope is Σ (T − T̄) y / Σ (T − T̄)², with the temperatures found, and its error is from the points' errors or their scatter, whichever is larger. With y = ln V the expansion is 9.48/95401 = 99 ± 42 × 10⁻⁶/K, and with y the enthalpy the heat capacity is 34314/95401 = 0.3597 meV/K per atom, or 4.17 ± 0.42 k.

## Structure

g(r) is the density of one element's atoms at a distance r from another's, over their mean density. It was gathered in steps of 0.05 Å, and is printed in steps of 0.1 Å from the first that isn't empty.

At 1590 K:

| r (Å) | N–N | N–F | N–Al | N–Dy | F–F | F–Al | F–Dy | Al–Al | Al–Dy | Dy–Dy |
| --- | --- | --- | --- | --- | --- | --- | --- | --- | --- | --- |
| 1.55 | 0 | 0 | 0.02 | 0 | 0 | 0.16 | 0 | 0 | 0 | 0 |
| 1.65 | 0 | 0 | 2.76 | 0 | 0 | 1.17 | 0 | 0 | 0 | 0 |
| 1.75 | 0 | 0 | 17.29 | 0 | 0 | 2.21 | 0 | 0 | 0 | 0 |
| 1.85 | 0 | 0 | 25.73 | 0.01 | 0 | 1.71 | 0.05 | 0 | 0 | 0 |
| 1.95 | 0 | 0 | 17.05 | 0.19 | 0 | 0.94 | 0.63 | 0 | 0 | 0 |
| 2.05 | 0 | 0 | 7.14 | 1.31 | 0.03 | 0.48 | 2.44 | 0 | 0 | 0 |
| 2.15 | 0 | 0 | 2.49 | 3.39 | 0.14 | 0.28 | 4.25 | 0.02 | 0 | 0 |
| 2.25 | 0 | 0.01 | 0.79 | 4.48 | 0.42 | 0.17 | 4.45 | 0.05 | 0 | 0 |
| 2.35 | 0 | 0.07 | 0.41 | 4.12 | 0.87 | 0.14 | 3.53 | 0.52 | 0 | 0 |
| 2.45 | 0.04 | 0.23 | 0.19 | 2.69 | 1.33 | 0.14 | 2.36 | 1.82 | 0 | 0 |
| 2.55 | 0.27 | 0.53 | 0.15 | 1.69 | 1.71 | 0.13 | 1.62 | 2.76 | 0.01 | 0 |
| 2.65 | 1.16 | 0.96 | 0.12 | 1.04 | 1.90 | 0.18 | 1.09 | 3.44 | 0.09 | 0 |
| 2.75 | 2.38 | 1.36 | 0.15 | 0.65 | 1.98 | 0.23 | 0.80 | 3.37 | 0.26 | 0 |
| 2.85 | 4.04 | 1.54 | 0.13 | 0.44 | 1.91 | 0.29 | 0.63 | 3.62 | 0.75 | 0 |
| 2.95 | 4.92 | 1.56 | 0.18 | 0.35 | 1.71 | 0.33 | 0.50 | 4.54 | 1.50 | 0 |
| 3.05 | 5.41 | 1.50 | 0.30 | 0.25 | 1.56 | 0.43 | 0.47 | 5.51 | 1.92 | 0.02 |
| 3.15 | 5.75 | 1.35 | 0.42 | 0.19 | 1.38 | 0.52 | 0.46 | 5.19 | 2.22 | 0.10 |
| 3.25 | 5.15 | 1.12 | 0.56 | 0.20 | 1.22 | 0.64 | 0.44 | 4.32 | 2.17 | 0.30 |
| 3.35 | 4.17 | 1.02 | 0.85 | 0.22 | 1.11 | 0.68 | 0.46 | 3.61 | 2.24 | 0.53 |
| 3.45 | 3.07 | 0.84 | 1.11 | 0.21 | 1.03 | 0.77 | 0.49 | 2.17 | 2.48 | 0.88 |
| 3.55 | 1.98 | 0.79 | 1.45 | 0.25 | 0.95 | 0.84 | 0.55 | 1.58 | 2.24 | 1.18 |
| 3.65 | 1.59 | 0.69 | 1.61 | 0.33 | 0.90 | 0.89 | 0.62 | 1.22 | 2.04 | 1.52 |
| 3.75 | 0.99 | 0.68 | 1.85 | 0.39 | 0.87 | 0.91 | 0.68 | 0.81 | 1.77 | 1.71 |
| 3.85 | 0.89 | 0.64 | 2.02 | 0.48 | 0.89 | 0.95 | 0.73 | 0.59 | 1.49 | 1.88 |
| 3.95 | 0.76 | 0.65 | 2.07 | 0.57 | 0.88 | 0.97 | 0.83 | 0.56 | 1.23 | 2.00 |
| 4.05 | 0.72 | 0.66 | 2.15 | 0.76 | 0.91 | 1.00 | 0.91 | 0.51 | 0.93 | 2.11 |
| 4.15 | 0.63 | 0.68 | 2.29 | 0.90 | 0.97 | 1.11 | 0.98 | 0.47 | 0.72 | 2.08 |
| 4.25 | 0.62 | 0.73 | 2.26 | 1.04 | 1.00 | 1.11 | 1.03 | 0.55 | 0.61 | 2.08 |
| 4.35 | 0.70 | 0.76 | 2.19 | 1.21 | 1.02 | 1.15 | 1.12 | 0.56 | 0.56 | 1.85 |
| 4.45 | 0.77 | 0.79 | 2.11 | 1.32 | 1.00 | 1.12 | 1.15 | 0.67 | 0.54 | 1.52 |
| 4.55 | 0.65 | 0.80 | 2.01 | 1.46 | 0.96 | 1.10 | 1.21 | 0.64 | 0.49 | 1.22 |
| 4.65 | 0.67 | 0.82 | 1.86 | 1.56 | 0.96 | 1.08 | 1.23 | 0.69 | 0.55 | 1.02 |
| 4.75 | 0.85 | 0.83 | 1.64 | 1.54 | 0.96 | 1.00 | 1.23 | 0.76 | 0.53 | 0.83 |
| 4.85 | 0.80 | 0.86 | 1.59 | 1.53 | 0.96 | 0.95 | 1.22 | 0.81 | 0.60 | 0.73 |
| 4.95 | 0.92 | 0.89 | 1.26 | 1.55 | 0.97 | 0.91 | 1.19 | 1.01 | 0.63 | 0.72 |
| 5.05 | 1.01 | 0.91 | 1.05 | 1.41 | 0.99 | 0.88 | 1.12 | 1.06 | 0.71 | 0.67 |
| 5.15 | 1.19 | 0.94 | 0.90 | 1.36 | 1.01 | 0.86 | 1.10 | 1.32 | 0.71 | 0.68 |
| 5.25 | 1.24 | 1.00 | 0.84 | 1.24 | 1.03 | 0.87 | 1.06 | 1.40 | 0.82 | 0.62 |
| 5.35 | 1.40 | 1.02 | 0.78 | 1.12 | 1.05 | 0.85 | 1.01 | 1.47 | 0.90 | 0.71 |
| 5.45 | 1.45 | 1.04 | 0.73 | 1.03 | 1.07 | 0.88 | 0.96 | 1.54 | 1.01 | 0.72 |
| 5.55 | 1.50 | 1.05 | 0.68 | 0.92 | 1.06 | 0.89 | 0.96 | 1.46 | 1.03 | 0.74 |
| 5.65 | 1.61 | 1.07 | 0.79 | 0.84 | 1.05 | 0.87 | 0.95 | 1.45 | 1.10 | 0.78 |
| 5.75 | 1.61 | 1.06 | 0.70 | 0.84 | 1.05 | 0.90 | 0.94 | 1.33 | 1.14 | 0.81 |
| 5.85 | 1.59 | 1.07 | 0.77 | 0.80 | 1.04 | 0.91 | 0.95 | 1.20 | 1.18 | 0.83 |
| 5.95 | 1.45 | 1.04 | 0.79 | 0.76 | 1.04 | 0.93 | 0.97 | 1.15 | 1.21 | 0.88 |

At 1810 K:

| r (Å) | N–N | N–F | N–Al | N–Dy | F–F | F–Al | F–Dy | Al–Al | Al–Dy | Dy–Dy |
| --- | --- | --- | --- | --- | --- | --- | --- | --- | --- | --- |
| 1.55 | 0 | 0 | 0.06 | 0 | 0 | 0.21 | 0 | 0 | 0 | 0 |
| 1.65 | 0 | 0 | 3.46 | 0 | 0 | 1.34 | 0 | 0 | 0 | 0 |
| 1.75 | 0 | 0 | 16.78 | 0 | 0 | 2.26 | 0 | 0 | 0 | 0 |
| 1.85 | 0 | 0 | 24.85 | 0.03 | 0 | 1.85 | 0.08 | 0 | 0 | 0 |
| 1.95 | 0 | 0 | 16.90 | 0.36 | 0.01 | 1.05 | 0.79 | 0 | 0 | 0 |
| 2.05 | 0 | 0 | 7.66 | 1.78 | 0.03 | 0.47 | 2.65 | 0 | 0 | 0 |
| 2.15 | 0 | 0 | 3.00 | 3.51 | 0.17 | 0.31 | 4.16 | 0 | 0 | 0 |
| 2.25 | 0 | 0.02 | 1.26 | 4.39 | 0.47 | 0.20 | 4.38 | 0.11 | 0 | 0 |
| 2.35 | 0 | 0.09 | 0.50 | 3.62 | 0.80 | 0.15 | 3.39 | 0.74 | 0 | 0 |
| 2.45 | 0.12 | 0.25 | 0.31 | 2.84 | 1.33 | 0.15 | 2.38 | 2.07 | 0 | 0 |
| 2.55 | 0.38 | 0.53 | 0.17 | 1.66 | 1.67 | 0.18 | 1.60 | 3.13 | 0.02 | 0 |
| 2.65 | 1.30 | 0.89 | 0.16 | 1.14 | 1.83 | 0.16 | 1.13 | 3.54 | 0.07 | 0 |
| 2.75 | 2.53 | 1.26 | 0.16 | 0.67 | 1.91 | 0.22 | 0.82 | 3.36 | 0.38 | 0 |
| 2.85 | 3.74 | 1.52 | 0.15 | 0.45 | 1.82 | 0.29 | 0.63 | 3.37 | 0.88 | 0 |
| 2.95 | 4.94 | 1.57 | 0.28 | 0.37 | 1.70 | 0.32 | 0.52 | 4.19 | 1.35 | 0.01 |
| 3.05 | 5.47 | 1.48 | 0.32 | 0.29 | 1.54 | 0.42 | 0.45 | 4.69 | 1.90 | 0.04 |
| 3.15 | 5.38 | 1.31 | 0.44 | 0.28 | 1.41 | 0.51 | 0.45 | 4.99 | 2.15 | 0.11 |
| 3.25 | 5.19 | 1.12 | 0.68 | 0.23 | 1.25 | 0.58 | 0.44 | 4.32 | 2.21 | 0.31 |
| 3.35 | 4.06 | 0.97 | 0.89 | 0.19 | 1.16 | 0.67 | 0.47 | 3.56 | 2.21 | 0.56 |
| 3.45 | 3.35 | 0.89 | 0.94 | 0.21 | 1.08 | 0.79 | 0.50 | 2.63 | 2.32 | 0.84 |
| 3.55 | 2.26 | 0.84 | 1.23 | 0.30 | 1.00 | 0.83 | 0.55 | 2.07 | 2.12 | 1.23 |
| 3.65 | 1.58 | 0.71 | 1.53 | 0.35 | 0.93 | 0.88 | 0.60 | 1.54 | 2.04 | 1.55 |
| 3.75 | 1.17 | 0.68 | 1.73 | 0.43 | 0.92 | 0.90 | 0.66 | 1.15 | 1.72 | 1.69 |
| 3.85 | 0.92 | 0.65 | 1.87 | 0.52 | 0.89 | 0.91 | 0.73 | 0.72 | 1.47 | 1.88 |
| 3.95 | 0.74 | 0.64 | 2.06 | 0.63 | 0.92 | 0.96 | 0.81 | 0.62 | 1.25 | 1.94 |
| 4.05 | 0.69 | 0.66 | 1.92 | 0.77 | 0.94 | 1.01 | 0.88 | 0.54 | 0.98 | 2.02 |
| 4.15 | 0.66 | 0.68 | 2.17 | 0.84 | 0.97 | 1.04 | 0.95 | 0.49 | 0.75 | 2.01 |
| 4.25 | 0.66 | 0.70 | 2.15 | 1.02 | 1.02 | 1.07 | 1.01 | 0.51 | 0.65 | 1.93 |
| 4.35 | 0.65 | 0.75 | 2.14 | 1.12 | 1.02 | 1.12 | 1.11 | 0.55 | 0.55 | 1.82 |
| 4.45 | 0.75 | 0.74 | 2.24 | 1.27 | 1.01 | 1.09 | 1.15 | 0.57 | 0.54 | 1.58 |
| 4.55 | 0.75 | 0.76 | 2.22 | 1.37 | 0.96 | 1.07 | 1.20 | 0.72 | 0.51 | 1.18 |
| 4.65 | 0.80 | 0.78 | 2.18 | 1.40 | 0.96 | 1.04 | 1.23 | 0.78 | 0.51 | 1.04 |
| 4.75 | 0.83 | 0.79 | 1.94 | 1.54 | 0.95 | 0.96 | 1.25 | 0.89 | 0.52 | 0.88 |
| 4.85 | 0.88 | 0.81 | 1.65 | 1.53 | 0.97 | 0.95 | 1.22 | 0.88 | 0.60 | 0.78 |
| 4.95 | 1.06 | 0.83 | 1.54 | 1.46 | 0.97 | 0.90 | 1.19 | 1.10 | 0.64 | 0.74 |
| 5.05 | 1.16 | 0.87 | 1.26 | 1.43 | 0.97 | 0.87 | 1.16 | 1.19 | 0.69 | 0.70 |
| 5.15 | 1.16 | 0.91 | 1.10 | 1.33 | 1.00 | 0.85 | 1.11 | 1.23 | 0.76 | 0.66 |
| 5.25 | 1.33 | 0.96 | 0.97 | 1.23 | 1.01 | 0.86 | 1.07 | 1.38 | 0.83 | 0.67 |
| 5.35 | 1.48 | 1.00 | 0.84 | 1.06 | 1.04 | 0.85 | 1.03 | 1.45 | 0.85 | 0.69 |
| 5.45 | 1.53 | 1.03 | 0.83 | 1.05 | 1.05 | 0.82 | 1.00 | 1.61 | 0.95 | 0.72 |
| 5.55 | 1.61 | 1.05 | 0.84 | 0.94 | 1.06 | 0.85 | 0.98 | 1.46 | 1.04 | 0.78 |
| 5.65 | 1.55 | 1.06 | 0.79 | 0.86 | 1.06 | 0.88 | 0.97 | 1.56 | 1.07 | 0.82 |
| 5.75 | 1.60 | 1.06 | 0.77 | 0.82 | 1.05 | 0.90 | 0.97 | 1.55 | 1.11 | 0.82 |
| 5.85 | 1.59 | 1.08 | 0.77 | 0.80 | 1.05 | 0.90 | 0.95 | 1.43 | 1.17 | 0.86 |
| 5.95 | 1.52 | 1.05 | 0.82 | 0.82 | 1.03 | 0.90 | 0.95 | 1.38 | 1.18 | 0.87 |

At 2040 K:

| r (Å) | N–N | N–F | N–Al | N–Dy | F–F | F–Al | F–Dy | Al–Al | Al–Dy | Dy–Dy |
| --- | --- | --- | --- | --- | --- | --- | --- | --- | --- | --- |
| 1.45 | 0 | 0 | 0 | 0 | 0 | 0.01 | 0 | 0 | 0 | 0 |
| 1.55 | 0 | 0 | 0.19 | 0 | 0 | 0.29 | 0 | 0 | 0 | 0 |
| 1.65 | 0 | 0 | 4.05 | 0 | 0 | 1.59 | 0 | 0 | 0 | 0 |
| 1.75 | 0 | 0 | 17.09 | 0 | 0 | 2.36 | 0 | 0 | 0 | 0 |
| 1.85 | 0 | 0 | 23.56 | 0.04 | 0 | 1.83 | 0.10 | 0 | 0 | 0 |
| 1.95 | 0 | 0 | 15.53 | 0.54 | 0.01 | 1.05 | 0.89 | 0 | 0 | 0 |
| 2.05 | 0 | 0 | 7.34 | 2.10 | 0.06 | 0.65 | 2.68 | 0 | 0 | 0 |
| 2.15 | 0.01 | 0 | 3.10 | 3.78 | 0.21 | 0.37 | 4.07 | 0.04 | 0 | 0 |
| 2.25 | 0.01 | 0.02 | 1.34 | 4.32 | 0.54 | 0.23 | 4.11 | 0.13 | 0 | 0 |
| 2.35 | 0 | 0.10 | 0.57 | 3.68 | 0.96 | 0.17 | 3.18 | 0.74 | 0 | 0 |
| 2.45 | 0.11 | 0.28 | 0.30 | 2.47 | 1.32 | 0.18 | 2.35 | 1.82 | 0 | 0 |
| 2.55 | 0.49 | 0.59 | 0.19 | 1.75 | 1.64 | 0.17 | 1.60 | 2.62 | 0.04 | 0 |
| 2.65 | 1.48 | 0.90 | 0.21 | 1.05 | 1.77 | 0.17 | 1.16 | 3.01 | 0.12 | 0 |
| 2.75 | 2.66 | 1.22 | 0.22 | 0.65 | 1.82 | 0.24 | 0.89 | 3.33 | 0.42 | 0 |
| 2.85 | 4.05 | 1.41 | 0.20 | 0.48 | 1.74 | 0.28 | 0.70 | 3.84 | 0.92 | 0 |
| 2.95 | 4.96 | 1.50 | 0.27 | 0.34 | 1.62 | 0.33 | 0.56 | 4.49 | 1.54 | 0.02 |
| 3.05 | 5.17 | 1.41 | 0.38 | 0.31 | 1.51 | 0.43 | 0.49 | 5.13 | 1.74 | 0.05 |
| 3.15 | 5.29 | 1.34 | 0.43 | 0.23 | 1.38 | 0.48 | 0.48 | 4.68 | 2.00 | 0.14 |
| 3.25 | 4.61 | 1.20 | 0.75 | 0.27 | 1.24 | 0.57 | 0.46 | 4.22 | 1.98 | 0.34 |
| 3.35 | 3.82 | 1.04 | 0.92 | 0.22 | 1.15 | 0.66 | 0.51 | 3.69 | 2.19 | 0.60 |
| 3.45 | 2.96 | 0.91 | 1.11 | 0.27 | 1.08 | 0.71 | 0.52 | 2.74 | 2.13 | 0.97 |
| 3.55 | 2.26 | 0.83 | 1.38 | 0.28 | 0.98 | 0.78 | 0.58 | 2.08 | 1.98 | 1.21 |
| 3.65 | 1.47 | 0.79 | 1.61 | 0.33 | 0.94 | 0.77 | 0.62 | 1.34 | 1.90 | 1.51 |
| 3.75 | 1.13 | 0.71 | 1.82 | 0.41 | 0.93 | 0.87 | 0.69 | 0.73 | 1.67 | 1.70 |
| 3.85 | 0.96 | 0.70 | 1.87 | 0.50 | 0.91 | 0.93 | 0.76 | 0.70 | 1.42 | 1.82 |
| 3.95 | 0.84 | 0.67 | 2.00 | 0.58 | 0.94 | 0.99 | 0.82 | 0.67 | 1.29 | 1.93 |
| 4.05 | 0.68 | 0.70 | 2.06 | 0.68 | 0.94 | 1.00 | 0.90 | 0.51 | 1.04 | 1.95 |
| 4.15 | 0.64 | 0.70 | 2.21 | 0.86 | 0.97 | 1.03 | 0.95 | 0.48 | 0.86 | 1.99 |
| 4.25 | 0.71 | 0.72 | 2.17 | 0.93 | 0.99 | 1.05 | 1.02 | 0.50 | 0.66 | 1.99 |
| 4.35 | 0.70 | 0.73 | 2.25 | 1.11 | 1.02 | 1.08 | 1.06 | 0.63 | 0.63 | 1.81 |
| 4.45 | 0.76 | 0.76 | 2.24 | 1.21 | 1.02 | 1.07 | 1.12 | 0.64 | 0.59 | 1.48 |
| 4.55 | 0.75 | 0.77 | 2.13 | 1.35 | 0.98 | 1.06 | 1.19 | 0.89 | 0.54 | 1.28 |
| 4.65 | 0.86 | 0.75 | 1.99 | 1.39 | 0.98 | 1.00 | 1.22 | 0.86 | 0.50 | 1.11 |
| 4.75 | 0.90 | 0.78 | 1.82 | 1.44 | 0.96 | 1.02 | 1.20 | 0.89 | 0.58 | 0.93 |
| 4.85 | 0.92 | 0.81 | 1.61 | 1.47 | 0.97 | 0.99 | 1.22 | 1.07 | 0.62 | 0.81 |
| 4.95 | 0.98 | 0.84 | 1.39 | 1.42 | 0.98 | 0.93 | 1.18 | 1.15 | 0.66 | 0.72 |
| 5.05 | 1.20 | 0.88 | 1.21 | 1.37 | 1.00 | 0.88 | 1.13 | 1.35 | 0.71 | 0.66 |
| 5.15 | 1.25 | 0.91 | 1.06 | 1.35 | 1.01 | 0.88 | 1.12 | 1.39 | 0.74 | 0.66 |
| 5.25 | 1.50 | 0.95 | 0.89 | 1.22 | 1.01 | 0.87 | 1.06 | 1.34 | 0.81 | 0.67 |
| 5.35 | 1.45 | 0.99 | 0.86 | 1.13 | 1.04 | 0.86 | 1.06 | 1.32 | 0.95 | 0.69 |
| 5.45 | 1.57 | 0.99 | 0.88 | 1.04 | 1.04 | 0.87 | 1.01 | 1.47 | 0.98 | 0.68 |
| 5.55 | 1.51 | 1.02 | 0.77 | 0.97 | 1.05 | 0.86 | 1.00 | 1.47 | 1.04 | 0.72 |
| 5.65 | 1.61 | 1.06 | 0.80 | 0.89 | 1.06 | 0.87 | 0.98 | 1.47 | 1.07 | 0.76 |
| 5.75 | 1.62 | 1.05 | 0.77 | 0.87 | 1.04 | 0.87 | 0.98 | 1.42 | 1.15 | 0.75 |
| 5.85 | 1.50 | 1.04 | 0.84 | 0.86 | 1.05 | 0.88 | 0.96 | 1.34 | 1.15 | 0.85 |
| 5.95 | 1.47 | 1.05 | 0.86 | 0.86 | 1.04 | 0.91 | 0.97 | 1.30 | 1.21 | 0.90 |

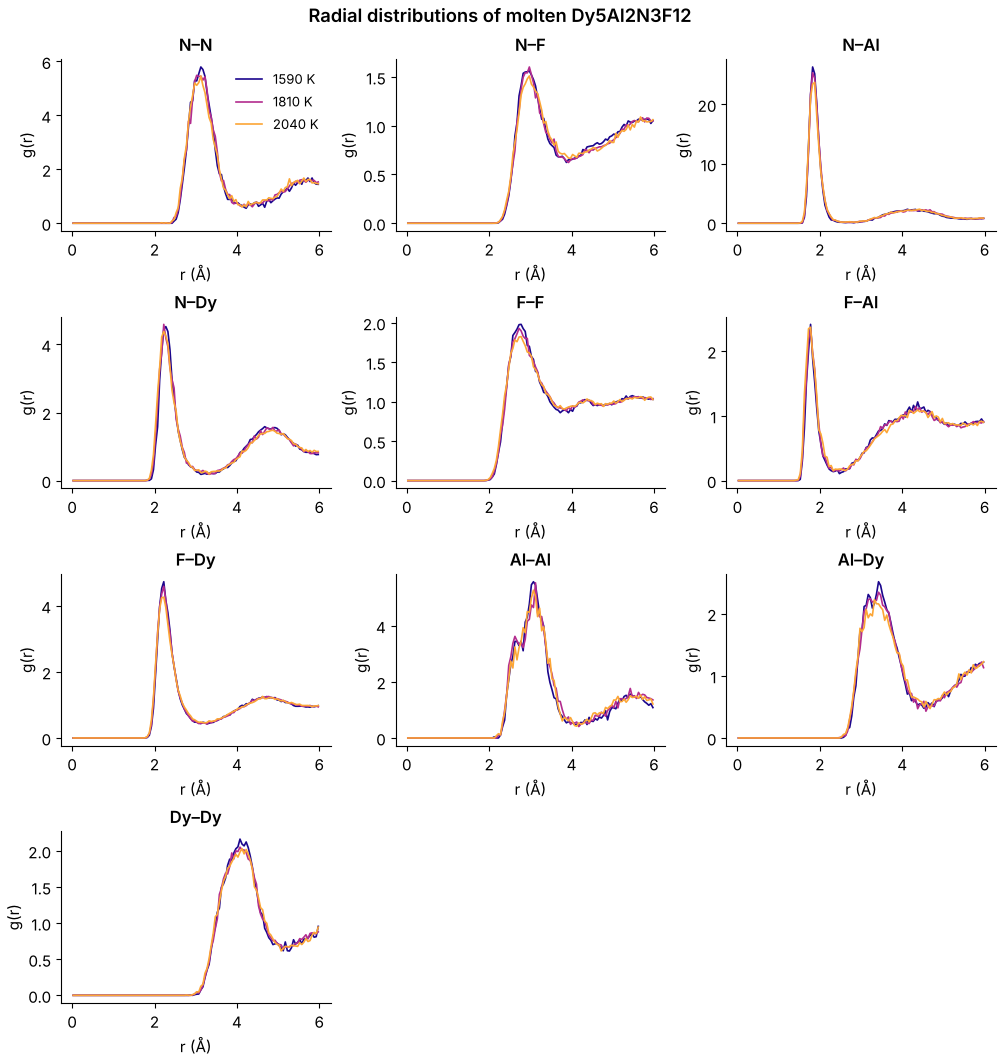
The radial distribution of each pair of elements in molten Dy5Al2N3F12, at 1590, 1810 and 2040 K.

The number of neighbours is the integral of 4πr²ρ g(r) out to the minimum after the first peak, on the finer steps. A peak under 0.8 doesn't count, and a pair is left out unless g(r), smoothed, then falls to under 1 and under 0.6 of the peak within the range gathered.

| T (K) | Pair | Peak (Å) | Height | Minimum (Å) | Of the second round the first | Of the first round the second |
| --- | --- | --- | --- | --- | --- | --- |
| 1590 | N–N | 3.12 | 5.8 | 4.20 | 5.09 | 5.09 |
| 1810 | N–N | 3.03 | 5.5 | 4.15 | 4.91 | 4.91 |
| 2040 | N–N | 3.12 | 5.5 | 4.15 | 4.75 | 4.75 |
| 1590 | N–F | 2.98 | 1.6 | 3.95 | 6.78 | 1.70 |
| 1810 | N–F | 2.98 | 1.6 | 3.95 | 6.52 | 1.63 |
| 2040 | N–F | 2.98 | 1.5 | 4.00 | 6.81 | 1.70 |
| 1590 | N–Al | 1.83 | 26.3 | 2.85 | 1.97 | 2.96 |
| 1810 | N–Al | 1.83 | 25.3 | 2.65 | 1.93 | 2.89 |
| 2040 | N–Al | 1.88 | 23.7 | 2.60 | 1.86 | 2.79 |
| 1590 | N–Dy | 2.27 | 4.5 | 3.25 | 2.20 | 1.32 |
| 1810 | N–Dy | 2.23 | 4.6 | 3.40 | 2.24 | 1.35 |
| 2040 | N–Dy | 2.23 | 4.4 | 3.35 | 2.22 | 1.33 |
| 1590 | F–F | 2.78 | 2.0 | 3.95 | 9.24 | 9.24 |
| 1810 | F–F | 2.73 | 1.9 | 3.90 | 8.68 | 8.68 |
| 2040 | F–F | 2.78 | 1.8 | 3.85 | 8.24 | 8.24 |
| 1590 | F–Al | 1.78 | 2.4 | 2.50 | 0.19 | 1.13 |
| 1810 | F–Al | 1.78 | 2.3 | 2.45 | 0.19 | 1.17 |
| 2040 | F–Al | 1.78 | 2.4 | 2.60 | 0.22 | 1.33 |
| 1590 | F–Dy | 2.23 | 4.7 | 3.30 | 2.52 | 6.05 |
| 1810 | F–Dy | 2.23 | 4.6 | 3.20 | 2.36 | 5.66 |
| 2040 | F–Dy | 2.23 | 4.3 | 3.20 | 2.33 | 5.60 |
| 1590 | Al–Al | 3.08 | 5.6 | 4.15 | 3.29 | 3.29 |
| 1810 | Al–Al | 3.12 | 5.5 | 4.20 | 3.31 | 3.31 |
| 2040 | Al–Al | 3.08 | 5.3 | 4.15 | 3.19 | 3.19 |
| 1590 | Al–Dy | 3.43 | 2.5 | 4.55 | 6.05 | 2.42 |
| 1810 | Al–Dy | 3.43 | 2.3 | 4.65 | 5.99 | 2.39 |
| 2040 | Al–Dy | 3.33 | 2.2 | 4.65 | 5.88 | 2.35 |
| 1590 | Dy–Dy | 4.08 | 2.2 | 5.25 | 8.48 | 8.48 |
| 1810 | Dy–Dy | 4.08 | 2.1 | 5.20 | 7.99 | 7.99 |
| 2040 | Dy–Dy | 4.12 | 2.0 | 5.15 | 7.80 | 7.80 |

## Diffusion

The mean squared displacement of N, in Å²:

| Time (ps) | 1590 K | 1810 K | 2040 K |
| --- | --- | --- | --- |
| 0.1 | 0.19 | 0.24 | 0.28 |
| 0.2 | 0.27 | 0.34 | 0.42 |
| 0.3 | 0.32 | 0.42 | 0.53 |
| 0.4 | 0.36 | 0.48 | 0.62 |
| 0.7 | 0.44 | 0.61 | 0.84 |
| 1.2 | 0.54 | 0.79 | 1.15 |
| 1.9 | 0.67 | 1.02 | 1.54 |
| 3.1 | 0.88 | 1.38 | 2.15 |
| 5.0 | 1.16 | 1.88 | 3.02 |
| 7.5 | 1.48 | 2.55 | 4.06 |
| 10.0 | 1.78 | 3.26 | 5.05 |
| 12.5 | 2.11 | 3.87 | 6.07 |
| 15.0 | 2.51 | 4.56 | 7.13 |
| 17.5 | 2.80 | 5.37 | 8.25 |
| 20.0 | 3.12 | 5.93 | 9.31 |

The mean squared displacement of F, in Å²:

| Time (ps) | 1590 K | 1810 K | 2040 K |
| --- | --- | --- | --- |
| 0.1 | 0.58 | 0.66 | 0.78 |
| 0.2 | 0.91 | 1.06 | 1.32 |
| 0.3 | 1.16 | 1.39 | 1.78 |
| 0.4 | 1.40 | 1.70 | 2.23 |
| 0.7 | 2.03 | 2.53 | 3.45 |
| 1.2 | 2.99 | 3.79 | 5.39 |
| 1.9 | 4.31 | 5.47 | 8.08 |
| 3.1 | 6.56 | 8.36 | 12.57 |
| 5.0 | 10.01 | 12.83 | 19.56 |
| 7.5 | 14.48 | 18.83 | 29.10 |
| 10.0 | 19.12 | 24.81 | 38.87 |
| 12.5 | 23.62 | 30.87 | 48.48 |
| 15.0 | 28.18 | 36.50 | 57.70 |
| 17.5 | 32.24 | 42.39 | 67.18 |
| 20.0 | 36.84 | 48.43 | 77.19 |

The mean squared displacement of Al, in Å²:

| Time (ps) | 1590 K | 1810 K | 2040 K |
| --- | --- | --- | --- |
| 0.1 | 0.18 | 0.21 | 0.25 |
| 0.2 | 0.25 | 0.30 | 0.37 |
| 0.3 | 0.30 | 0.37 | 0.48 |
| 0.4 | 0.34 | 0.43 | 0.57 |
| 0.7 | 0.41 | 0.57 | 0.79 |
| 1.2 | 0.50 | 0.74 | 1.06 |
| 1.9 | 0.62 | 0.97 | 1.43 |
| 3.1 | 0.78 | 1.30 | 1.98 |
| 5.0 | 1.01 | 1.79 | 2.73 |
| 7.5 | 1.18 | 2.31 | 3.70 |
| 10.0 | 1.39 | 3.03 | 4.66 |
| 12.5 | 1.57 | 3.56 | 5.67 |
| 15.0 | 1.86 | 4.11 | 6.58 |
| 17.5 | 2.02 | 4.73 | 7.67 |
| 20.0 | 2.33 | 5.45 | 8.67 |

The mean squared displacement of Dy, in Å²:

| Time (ps) | 1590 K | 1810 K | 2040 K |
| --- | --- | --- | --- |
| 0.1 | 0.16 | 0.18 | 0.21 |
| 0.2 | 0.35 | 0.40 | 0.48 |
| 0.3 | 0.46 | 0.56 | 0.68 |
| 0.4 | 0.54 | 0.68 | 0.84 |
| 0.7 | 0.72 | 0.95 | 1.23 |
| 1.2 | 0.96 | 1.31 | 1.80 |
| 1.9 | 1.27 | 1.77 | 2.49 |
| 3.1 | 1.76 | 2.51 | 3.60 |
| 5.0 | 2.44 | 3.56 | 5.35 |
| 7.5 | 3.11 | 4.87 | 7.60 |
| 10.0 | 3.73 | 6.08 | 9.84 |
| 12.5 | 4.25 | 7.57 | 12.15 |
| 15.0 | 5.02 | 8.85 | 14.38 |
| 17.5 | 5.72 | 10.22 | 16.59 |
| 20.0 | 6.54 | 11.21 | 18.54 |

D is a sixth of the slope between a tenth and four tenths of the run, with an error from resampling the atoms. The table has it in 10⁻⁵ cm²/s, which is a tenth of an Å²/ps.

| Element | 1590 K | 1810 K | 2040 K |
| --- | --- | --- | --- |
| N | under 0.22 ± 0.04 | 0.45 ± 0.05 | 0.70 ± 0.11 |
| F | 2.98 ± 0.16 | 3.94 ± 0.21 | 6.38 ± 0.38 |
| Al | under 0.15 ± 0.03 | 0.40 ± 0.07 | 0.66 ± 0.10 |
| Dy | 0.45 ± 0.06 | 0.87 ± 0.08 | 1.48 ± 0.14 |

At 1590 K some element had moved under 2 Å by the end of that stretch. The melt is then too thick, or too near a glass, for a viscosity from a run this short, and the small values of D are upper limits.

## Viscosity

The viscosity is V/kT times the integral of a shear stress's correlation with itself. Five independent shear stresses were followed, each in two halves of the run, and the error is the standard error of those ten. The table has the integral in mPa s against its upper limit.

| Limit (ps) | 1590 K | 1810 K | 2040 K |
| --- | --- | --- | --- |
| 0.2 | 3.93 ± 0.27 | 3.67 ± 0.20 | 3.17 ± 0.14 |
| 0.4 | 5.45 ± 0.53 | 5.02 ± 0.39 | 4.15 ± 0.22 |
| 0.6 | 6.77 ± 0.71 | 5.91 ± 0.64 | 4.80 ± 0.35 |
| 0.8 | 7.70 ± 0.91 | 6.84 ± 0.92 | 5.36 ± 0.40 |
| 1.0 | 8.60 ± 1.13 | 7.60 ± 1.17 | 5.85 ± 0.46 |
| 1.2 | 9.39 ± 1.32 | 8.39 ± 1.35 | 6.33 ± 0.58 |
| 1.4 | 10.07 ± 1.57 | 8.89 ± 1.55 | 6.49 ± 0.60 |
| 1.6 | 10.70 ± 1.74 | 9.40 ± 1.67 | 6.45 ± 0.70 |
| 1.8 | 11.33 ± 1.91 | 9.94 ± 1.79 | 6.62 ± 0.79 |
| 2.0 | 11.74 ± 2.05 | 10.30 ± 1.89 | 6.80 ± 0.86 |
| 2.2 | 12.17 ± 2.19 | 10.88 ± 1.99 | 6.85 ± 0.97 |
| 2.4 | 12.39 ± 2.37 | 11.18 ± 2.16 | 6.62 ± 1.06 |
| 2.6 | 12.69 ± 2.57 | 11.41 ± 2.27 | 6.30 ± 1.18 |
| 2.8 | 12.57 ± 2.69 | 11.55 ± 2.32 | 6.23 ± 1.28 |
| 3.0 | 12.35 ± 2.79 | 11.74 ± 2.41 | 6.31 ± 1.34 |
| 3.2 | 12.10 ± 2.90 | 12.12 ± 2.49 | 6.23 ± 1.38 |
| 3.4 | 11.87 ± 2.96 | 12.23 ± 2.57 | 6.28 ± 1.47 |
| 3.6 | 11.79 ± 3.07 | 12.56 ± 2.70 | 6.42 ± 1.47 |
| 3.8 | 11.69 ± 3.22 | 12.90 ± 2.83 | 6.77 ± 1.49 |
| 4.0 | 11.53 ± 3.37 | 12.99 ± 2.93 | 7.14 ± 1.48 |

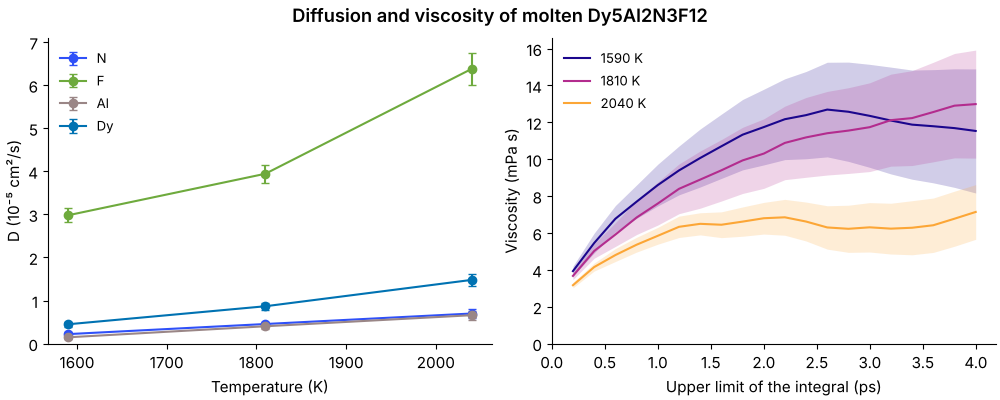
Each element's diffusion coefficient in molten Dy5Al2N3F12 against temperature (left), and the Green–Kubo integral of its shear stress with its standard error (right). Its noise grows with the limit, so a viscosity is read from the first stretch that rises by under 15%, if there is one, and leaves out any later drift.

Noise grows with the limit, so the value taken is the mean over the first stretch, from 0.6, 1, 1.4 or 2 ps to twice that, in which the integral rises by under 15%. Half that stretch's change is added to its error in quadrature. Failing such a stretch the last is used, and gives only a lower limit if the rise is larger than the error. At 1590 K it is not resolved. At 1810 K it is 11.81 ± 2.76 mPa s, from 2 to 4 ps. At 2040 K it is 6.54 ± 0.94 mPa s, from 1.4 to 2.8 ps.

In the runs of the melt the potential warned, for 7% of the configurations, that its answers are less reliable.
